# The vibrations of Mn3Sn2SO9

The nominal charges in Mn3Sn2SO9 are Mn +4, Sn +4, S -2 and O -2. These are the harmonic vibrations of its low states, in a learned interatomic potential.

## S1, at 0.0 meV/atom

Harmonic phonons, in a supercell of 90 atoms: the mean frequency is 11.04 THz and the highest 31.73 THz.
This small supercell only interpolates most wave vectors, so imaginary modes in it are weak evidence of instability. They came out at q = (0, 0.5, 0), 0.62i THz.
The zero-point energy is 68.5 meV/atom. The vibrational free energy is 40.1 meV/atom at 300 K and -169.7 at 900 K, with entropies of 2.39 and 5.31 k per atom.

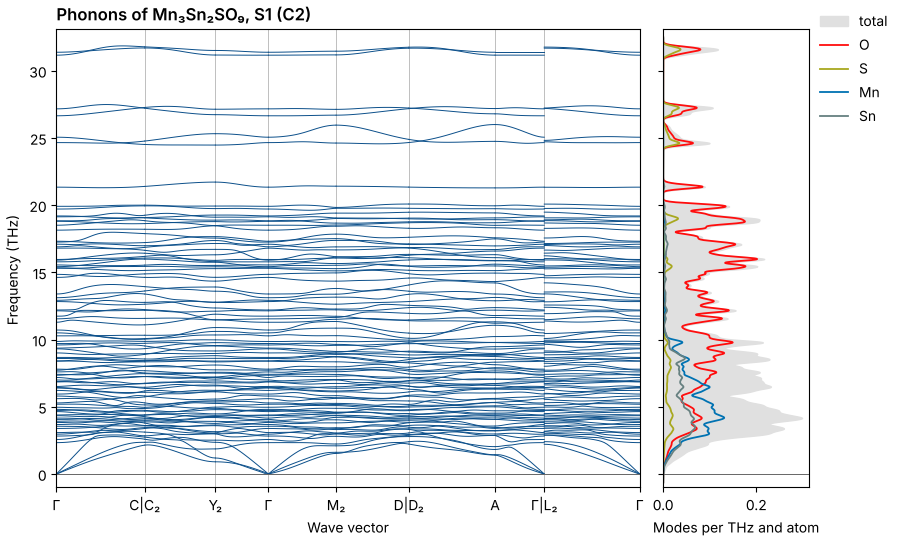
The phonon dispersion of S1, the lowest state, and its density of states by element, from finite displacements in a supercell of 480 atoms in the learned potential, with no splitting of longitudinal and transverse optical modes at Γ. No branch is imaginary. The search's smaller supercell had given 0.62i THz at q = (0, 0.5, 0), which this one doesn't bear out. The top tenth of the frequency range, which ends near 31.9 THz, is 68% O and 32% S by kinetic energy, and the lowest 15% of the modes are 39% Mn, 30% Sn and 24% O.

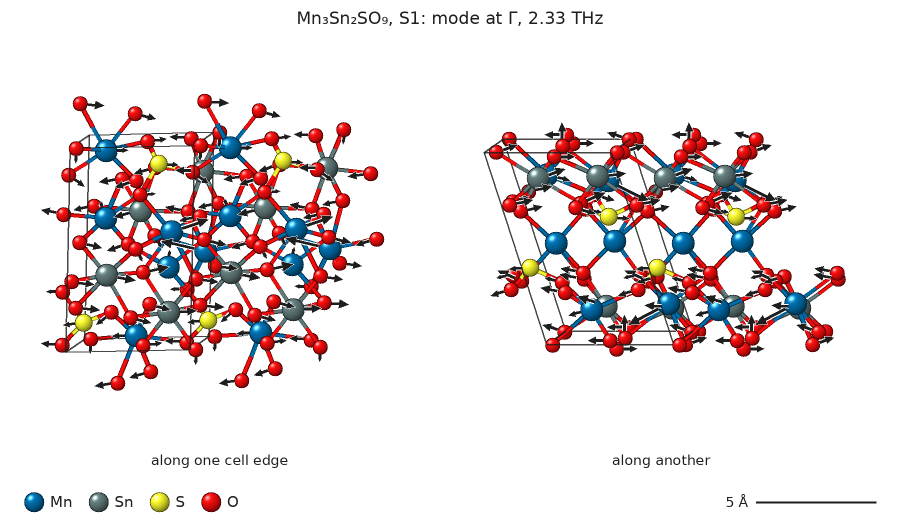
The lowest optical mode at Γ, in S1: 2.33 THz (78 cm⁻¹). By kinetic energy it is 41% Mn, 40% Sn and 17% O. The arrows give the atoms' displacements, much enlarged and seen along two edges of the cell. Those under 15% of the largest are left out.

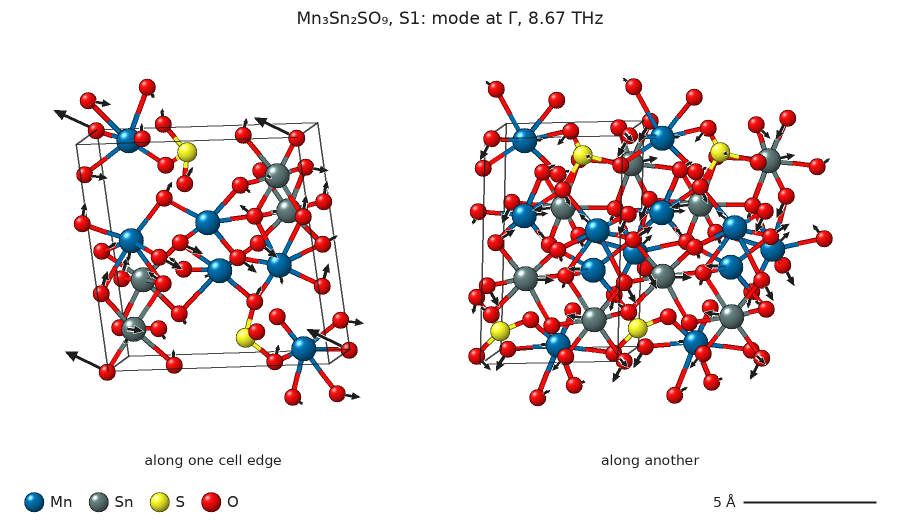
The mode at Γ in which Sn carries most of the motion, in S1: 8.67 THz (289 cm⁻¹). By kinetic energy it is 54% Sn, 28% O and 17% Mn. The arrows give the atoms' displacements, much enlarged and seen along two edges of the cell. Those under 15% of the largest are left out.

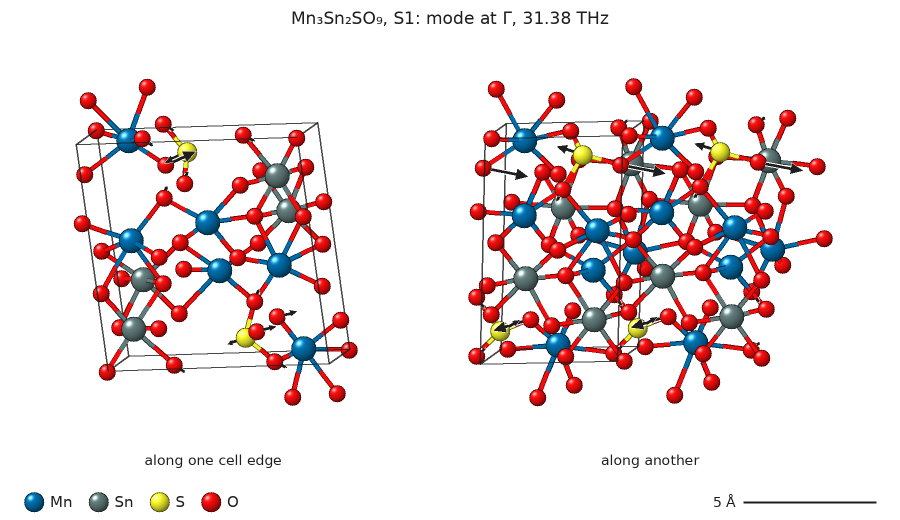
The highest mode at Γ, in S1: 31.38 THz (1047 cm⁻¹). By kinetic energy it is 69% O and 31% S. The arrows give the atoms' displacements, much enlarged and seen along two edges of the cell. Those under 15% of the largest are left out.

## S2, at +5.8 meV/atom

Harmonic phonons, in a supercell of 60 atoms: the mean frequency is 11.03 THz and the highest 29.22 THz.
At the few wave vectors tested for instability, no mode lies below 0.3i THz.
The zero-point energy is 68.4 meV/atom. The vibrational free energy is 40.1 meV/atom at 300 K and -169.8 at 900 K, with entropies of 2.39 and 5.31 k per atom.

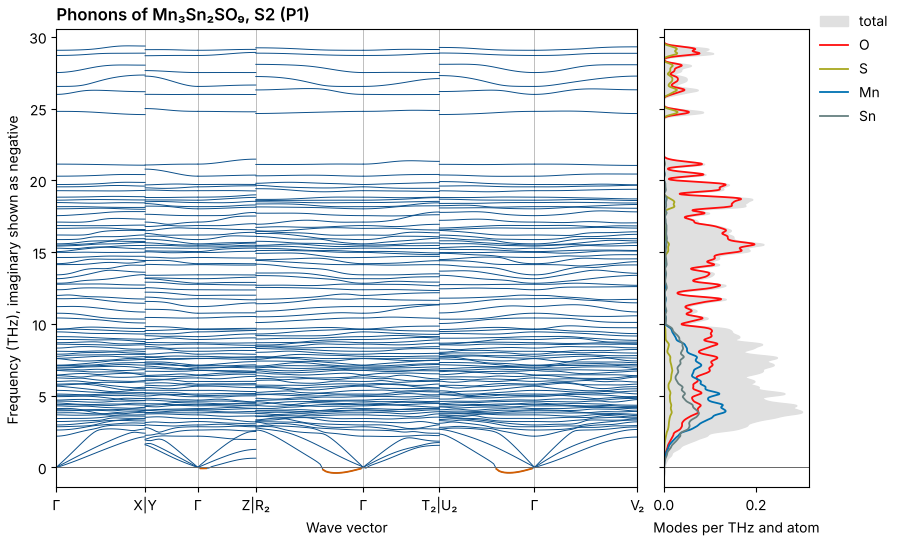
The phonon dispersion of S2, at +5.8 meV/atom, and its density of states by element, from finite displacements in a supercell of 480 atoms in the learned potential, with no splitting of longitudinal and transverse optical modes at Γ. A branch dips to 0.39i THz, but only where it is interpolated: at the wave vectors that the supercell holds, none is imaginary. The top tenth of the frequency range, which ends near 29.4 THz, is 67% O and 33% S by kinetic energy, and the lowest 15% of the modes are 40% Mn, 31% Sn and 23% O.

## S3, at +7.2 meV/atom

Harmonic phonons, in a supercell of 45 atoms: the mean frequency is 11.05 THz and the highest 29.54 THz.
At Γ, in THz: 0.00 0.00 0.00 2.07 2.84 3.22 3.46 4.11 4.12 4.27 4.93 5.27 5.76 6.23 6.27 6.79 7.18 7.34 7.57 7.91 8.60 8.76 9.69 10.13 10.50 11.09 12.67 12.97 13.20 13.73 13.88 14.71 15.04 16.13 16.43 16.56 17.07 18.59 18.86 19.22 19.39 19.97 25.02 26.98 29.32
This small supercell only interpolates most wave vectors, so imaginary modes in it are weak evidence of instability. They came out at q = (0, 0.5, 0), 1.52i THz; q = (0, 0.333, 0), 1.19i THz; q = (0, 0.333, 0.333), 0.74i THz; q = (0, 0.5, 0.5), 0.74i THz.
The zero-point energy is 68.5 meV/atom. The vibrational free energy is 37.9 meV/atom at 300 K and -176.9 at 900 K, with entropies of 2.49 and 5.40 k per atom.

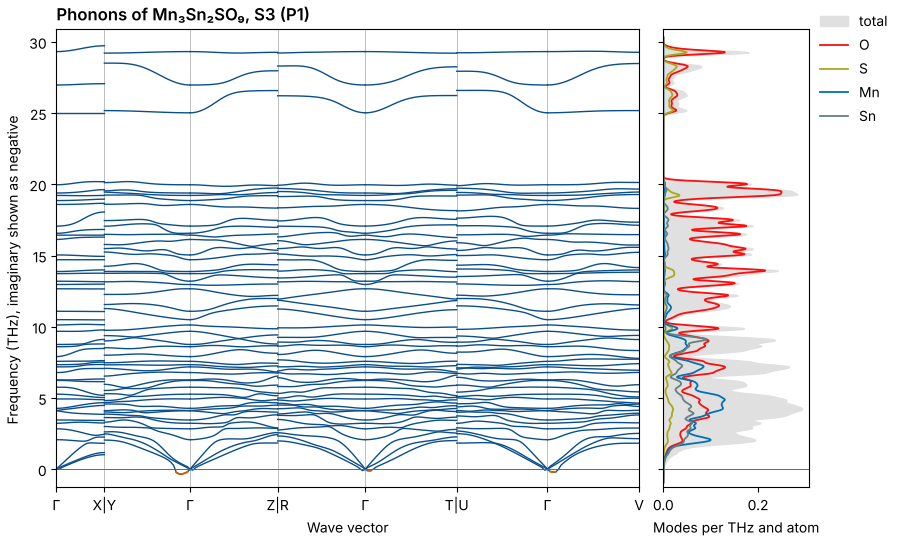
The phonon dispersion of S3, at +7.2 meV/atom, and its density of states by element, from finite displacements in a supercell of 480 atoms in the learned potential, with no splitting of longitudinal and transverse optical modes at Γ. A branch dips to 0.34i THz, but only where it is interpolated: at the wave vectors that the supercell holds, none is imaginary. The search's smaller supercell had given 1.52i THz at q = (0, 0.5, 0), which this one doesn't bear out. The top tenth of the frequency range, which ends near 29.7 THz, is 68% O and 32% S by kinetic energy, and the lowest 15% of the modes are 37% Mn, 28% Sn and 28% O.
